# Piezoelectricity, polarisation and second harmonics: Ca3Cr2Ga2O3F18, polymorph F1

The nominal charges in Ca3Cr2Ga2O3F18 are Ca +2, Cr +6, Ga +3, O -2 and F -1.

Polymorph F1 of Ca3Cr2Ga2O3F18 has several orderings, and each that is calculated stands for those nearest to it. At 300 K, ordering F1-1 (P1) stands for 85% of the polymorph. Orderings that stand for the other 15% weren't taken further.

## Strained cells

The point group 1 has no inversion centre, so a strain can polarise the crystal. The relaxed cell was strained in each of the six ways, in both senses, with the atoms held at their fractional places. Each cell gave its polarisation as a Berry phase, its stress and its forces, in r²SCAN+rVV10 with a Hubbard U of 4.25 eV on Cr in our DFT code, on a mesh of 6×5×4 k-points. Shears are engineering strains, and a positive stress is a tension. The phases are along the cell's three vectors, in cycles, and only their changes mean anything. For each cell our DFT code printed the axis, the mesh, and the electronic, ionic and total phases, and returned the stress in GPa, as xx, yy, zz, yz, xz and xy, and the forces in eV/Å:

```
strain xx +1%
b1 6×5×4 -0.65935717 127.15323716 126.49387999
b2 6×5×4 -0.07447200 106.04053367 105.96606167
b3 6×5×4 0.52935580 105.84552768 106.37488349
stress 1.8586 0.6323 0.6665 0.0569 0.0325 0.0151
O1 0.17266 -0.03081 -0.23977
O2 -0.17032 0.03277 0.24545
O3 0.02194 -0.02815 0.02576
F1 -0.04228 -0.09450 -0.06814
F2 -0.09863 0.04494 -0.01668
F3 -0.03160 0.04188 0.02668
F4 0.05746 0.01298 0.00575
F5 0.11900 -0.03922 0.06785
F6 -0.29549 -0.06376 -0.08462
F7 0.00359 -0.05578 0.02599
F8 0.06250 0.03105 0.00953
F9 0.04838 -0.02123 -0.03912
F10 -0.09758 0.02687 0.04008
F11 0.15423 0.03799 0.03255
F12 0.04824 -0.02646 -0.06972
F13 -0.07093 -0.01480 0.06356
F14 -0.01643 0.01301 0.01654
F15 -0.10578 -0.07343 -0.03594
F16 0.07620 -0.01568 -0.06334
F17 -0.00884 0.02959 -0.03153
F18 0.09035 0.10472 -0.02941
Ca1 -0.01461 -0.03142 -0.02899
Ca2 -0.05164 0.00006 0.04882
Ca3 -0.01221 0.04192 0.00594
Cr1 -0.01213 0.06331 -0.00849
Cr2 0.18111 -0.09107 0.10053
Ga1 -0.00545 0.04384 0.04899
Ga2 -0.00171 0.06136 -0.04834

strain xx -1%
b1 6×5×4 -0.65737183 127.15323716 126.49586533
b2 6×5×4 -0.07557065 106.04053367 105.96496302
b3 6×5×4 0.53000115 105.84552768 106.37552883
stress -1.9955 -0.6765 -0.7131 -0.0636 -0.0422 -0.0197
O1 -0.17708 0.03241 0.25131
O2 0.17449 -0.03456 -0.25766
O3 -0.02105 0.02944 -0.02717
F1 0.03782 0.10110 0.07369
F2 0.11293 -0.05015 0.02157
F3 0.02798 -0.04234 -0.02992
F4 -0.05863 -0.01534 -0.00422
F5 -0.12819 0.04325 -0.07604
F6 0.32453 0.07071 0.09398
F7 -0.00954 0.05721 -0.02891
F8 -0.06756 -0.03413 -0.01051
F9 -0.05004 0.02203 0.04139
F10 0.10275 -0.02903 -0.04358
F11 -0.16176 -0.04249 -0.03641
F12 -0.04753 0.02788 0.07754
F13 0.07742 0.01277 -0.06537
F14 0.01696 -0.01323 -0.01665
F15 0.11002 0.07770 0.03750
F16 -0.08418 0.02036 0.06716
F17 0.00694 -0.03037 0.03171
F18 -0.08900 -0.11133 0.03377
Ca1 0.01542 0.03423 0.03448
Ca2 0.05766 0.00121 -0.05570
Ca3 0.01015 -0.04503 -0.00634
Cr1 0.01179 -0.06597 0.00768
Cr2 -0.20345 0.09261 -0.11080
Ga1 0.00658 -0.04575 -0.04973
Ga2 0.00455 -0.06317 0.04722

strain yy +1%
b1 6×5×4 -0.65740803 127.15323716 126.49582913
b2 6×5×4 -0.07332267 106.04053367 105.96721099
b3 6×5×4 0.52945078 105.84552768 106.37497847
stress 0.6293 1.4635 0.7457 -0.1448 0.0050 0.1517
O1 0.00268 0.00205 -0.00543
O2 -0.00209 0.00002 0.00301
O3 0.07334 -0.20038 0.15919
F1 -0.06628 -0.10878 -0.03912
F2 -0.01552 0.05533 -0.01116
F3 -0.02806 0.12796 0.05306
F4 0.05654 0.04577 0.01808
F5 0.02296 -0.01224 0.01081
F6 -0.03626 -0.06476 -0.03319
F7 -0.05498 -0.15794 0.03233
F8 0.02420 0.06225 0.01359
F9 -0.00070 -0.10062 -0.05051
F10 -0.02423 -0.00643 -0.00942
F11 0.09462 0.07620 0.01810
F12 0.03201 -0.01957 -0.02339
F13 -0.03253 -0.02439 0.04994
F14 0.00233 0.12643 0.03929
F15 -0.08174 -0.05287 -0.06854
F16 0.02011 0.03713 -0.08018
F17 -0.03789 0.01981 -0.04391
F18 0.07142 0.12629 0.00778
Ca1 -0.00735 0.03094 0.04267
Ca2 -0.01516 -0.04339 0.02602
Ca3 0.00186 0.02673 -0.01564
Cr1 -0.00653 -0.02412 0.01004
Cr2 -0.06987 0.05848 -0.12910
Ga1 0.04274 -0.05777 -0.03219
Ga2 0.03441 0.07785 0.05780

strain yy -1%
b1 6×5×4 -0.65943456 127.15323716 126.49380260
b2 6×5×4 -0.07670993 106.04053367 105.96382374
b3 6×5×4 0.52983437 105.84552768 106.37536205
stress -0.6795 -1.5401 -0.8067 0.1666 -0.0033 -0.1732
O1 -0.00578 -0.00155 0.01025
O2 0.00537 -0.00116 -0.00780
O3 -0.08034 0.21403 -0.17536
F1 0.07166 0.11306 0.04143
F2 0.01357 -0.05864 0.01251
F3 0.03305 -0.13509 -0.05888
F4 -0.06172 -0.05183 -0.01632
F5 -0.02266 0.01184 -0.01021
F6 0.03745 0.06685 0.03462
F7 0.06032 0.16656 -0.03526
F8 -0.02485 -0.06165 -0.01552
F9 0.00082 0.10426 0.05210
F10 0.02484 0.00773 0.01059
F11 -0.10018 -0.07919 -0.01853
F12 -0.03313 0.01891 0.02396
F13 0.03455 0.02530 -0.05251
F14 -0.00353 -0.13077 -0.03773
F15 0.08658 0.04982 0.07552
F16 -0.02129 -0.04028 0.08637
F17 0.04093 -0.01733 0.04464
F18 -0.07768 -0.13202 -0.00778
Ca1 0.00877 -0.03137 -0.04484
Ca2 0.01467 0.04898 -0.02956
Ca3 -0.00212 -0.02786 0.01551
Cr1 0.00729 0.02436 -0.01341
Cr2 0.07607 -0.06156 0.14599
Ga1 -0.04662 0.06014 0.03227
Ga2 -0.03602 -0.08153 -0.06209

strain zz +1%
b1 6×5×4 -0.65936028 127.15323716 126.49387688
b2 6×5×4 -0.07596919 106.04053367 105.96456447
b3 6×5×4 0.52827768 105.84552768 106.37380537
stress 0.6653 0.7468 1.7866 0.0230 -0.1783 -0.0952
O1 0.33236 -0.06534 -0.47246
O2 -0.33406 0.06510 0.46923
O3 0.07655 -0.17479 0.25896
F1 -0.02193 -0.03191 -0.05722
F2 -0.00908 -0.00179 0.01343
F3 -0.02163 0.06145 0.03614
F4 0.04433 -0.01442 0.07660
F5 0.02136 -0.01781 0.05164
F6 -0.02869 -0.03793 -0.03142
F7 -0.00229 -0.05059 -0.00282
F8 0.01516 0.03420 -0.00315
F9 0.05641 -0.11482 -0.20680
F10 -0.04682 -0.02784 -0.07632
F11 0.05039 0.03421 0.03994
F12 0.04078 -0.01780 -0.05190
F13 -0.03043 0.00428 0.13880
F14 -0.01967 0.12104 0.17309
F15 -0.02585 -0.02060 -0.03713
F16 0.03111 0.02302 -0.15934
F17 -0.04984 0.06324 -0.13957
F18 0.01579 0.02862 -0.01953
Ca1 0.03577 0.05342 0.01022
Ca2 0.00135 0.03105 0.03777
Ca3 -0.00335 -0.01936 0.01428
Cr1 -0.00337 0.00429 -0.08866
Cr2 -0.11530 0.17998 -0.02542
Ga1 -0.04401 0.01087 0.00150
Ga2 0.03498 -0.11976 0.05007

strain zz -1%
b1 6×5×4 -0.65745408 127.15323716 126.49578308
b2 6×5×4 -0.07400065 106.04053367 105.96653302
b3 6×5×4 0.53102854 105.84552768 106.37655623
stress -0.7142 -0.8056 -1.9084 -0.0249 0.1911 0.1076
O1 -0.35737 0.07039 0.49826
O2 0.35936 -0.07031 -0.49469
O3 -0.08499 0.19437 -0.28062
F1 0.02336 0.03238 0.05837
F2 0.00811 0.00421 -0.01570
F3 0.02386 -0.06326 -0.03329
F4 -0.04669 0.01832 -0.08286
F5 -0.02167 0.01762 -0.05130
F6 0.03090 0.03876 0.03197
F7 0.00333 0.05224 0.01145
F8 -0.01463 -0.03668 0.00716
F9 -0.06431 0.12551 0.22571
F10 0.04770 0.03458 0.08855
F11 -0.05289 -0.03498 -0.04051
F12 -0.04404 0.01617 0.04765
F13 0.03185 -0.00282 -0.14459
F14 0.02301 -0.13183 -0.19089
F15 0.02624 0.02032 0.03728
F16 -0.03282 -0.02571 0.16663
F17 0.05380 -0.07017 0.15001
F18 -0.01652 -0.02932 0.01842
Ca1 -0.03883 -0.05466 -0.01171
Ca2 0.00000 -0.03483 -0.04238
Ca3 0.00196 0.02206 -0.01734
Cr1 0.00214 -0.00358 0.09296
Cr2 0.12919 -0.20454 0.02752
Ga1 0.04632 -0.01245 0.00040
Ga2 -0.03634 0.12822 -0.05648

strain yz +2%
b1 6×5×4 -0.65985103 127.15323716 126.49338613
b2 6×5×4 -0.07548082 106.04053367 105.96505284
b3 6×5×4 0.52818423 105.84552768 106.37371191
stress 0.0934 -0.3652 -0.0114 1.5015 -0.2017 -0.0439
O1 0.09430 -0.02623 -0.13338
O2 -0.09972 0.01985 0.13432
O3 -0.17630 0.42100 -0.45679
F1 -0.05878 -0.07228 -0.05653
F2 0.02163 -0.03187 -0.01550
F3 -0.04756 0.17808 0.11922
F4 -0.06617 0.00461 -0.04669
F5 -0.05130 0.01783 -0.03482
F6 -0.06081 -0.05859 -0.08011
F7 0.03245 0.07037 -0.10942
F8 0.01750 0.02358 0.06332
F9 0.04283 -0.08945 -0.22665
F10 -0.04520 -0.04538 -0.08153
F11 0.08749 0.02756 0.04079
F12 0.06342 -0.03896 -0.02639
F13 -0.00506 0.06484 -0.00078
F14 -0.03517 0.06038 0.22212
F15 -0.04792 -0.13214 -0.01661
F16 0.04387 -0.15076 0.06966
F17 0.07603 -0.06476 0.13563
F18 -0.00999 0.01206 0.06666
Ca1 -0.03406 0.09876 0.08964
Ca2 0.02569 0.03099 0.08700
Ca3 -0.04448 -0.06578 -0.03791
Cr1 0.02875 0.08117 0.04168
Cr2 0.31073 -0.43898 0.49388
Ga1 -0.10416 -0.03198 0.07737
Ga2 0.04203 0.13609 -0.31821

strain yz -2%
b1 6×5×4 -0.65700057 127.15323716 126.49623659
b2 6×5×4 -0.07451436 106.04053367 105.96601931
b3 6×5×4 0.53104302 105.84552768 106.37657070
stress -0.1472 0.2577 -0.1059 -1.4722 0.2043 0.0460
O1 -0.09592 0.02417 0.13596
O2 0.10190 -0.01755 -0.13710
O3 0.15542 -0.37932 0.40865
F1 0.06442 0.07697 0.05917
F2 -0.02374 0.03073 0.01167
F3 0.05471 -0.19221 -0.12752
F4 0.05789 -0.00552 0.03837
F5 0.04909 -0.01827 0.03479
F6 0.06631 0.06416 0.08163
F7 -0.02834 -0.06093 0.10765
F8 -0.01888 -0.02915 -0.06357
F9 -0.04449 0.10311 0.23737
F10 0.04651 0.05061 0.09423
F11 -0.09716 -0.03038 -0.04121
F12 -0.06768 0.03901 0.02709
F13 0.00711 -0.06280 -0.00600
F14 0.03615 -0.07635 -0.22965
F15 0.04849 0.13133 0.01915
F16 -0.04396 0.14540 -0.05530
F17 -0.06572 0.06178 -0.12261
F18 0.00520 -0.01778 -0.06806
Ca1 0.03206 -0.10938 -0.09434
Ca2 -0.02271 -0.02682 -0.08539
Ca3 0.04208 0.06267 0.04414
Cr1 -0.02486 -0.08015 -0.04688
Cr2 -0.29351 0.40510 -0.45258
Ga1 0.10467 0.03914 -0.07073
Ga2 -0.04502 -0.12758 0.30104

strain xz +2%
b1 6×5×4 -0.66035167 127.15323716 126.49288549
b2 6×5×4 -0.07659823 106.04053367 105.96393543
b3 6×5×4 0.52961644 105.84552768 106.37514412
stress 0.0369 -0.0130 -0.4090 -0.2059 1.2217 0.1194
O1 -0.50089 0.09890 0.72200
O2 0.51311 -0.10531 -0.72546
O3 0.10848 -0.16213 0.19381
F1 -0.10872 -0.05312 -0.02994
F2 -0.06415 0.02773 -0.04016
F3 0.08486 -0.04759 -0.03276
F4 -0.00556 -0.05835 0.08621
F5 0.11663 -0.04654 0.04358
F6 -0.12982 -0.05829 -0.09870
F7 0.04201 0.03204 -0.02119
F8 0.01369 0.02114 0.02805
F9 -0.10710 0.06136 0.16817
F10 0.06774 -0.02703 -0.05695
F11 0.06664 0.06976 0.08825
F12 -0.11652 0.03848 0.06956
F13 0.08316 0.00070 -0.04656
F14 0.04607 -0.04780 -0.04112
F15 -0.06419 -0.03680 -0.05215
F16 -0.10770 0.03955 0.05837
F17 -0.02363 0.05400 -0.09514
F18 -0.03580 -0.00110 0.04441
Ca1 -0.06146 -0.05080 0.07881
Ca2 0.07535 0.02436 -0.03359
Ca3 -0.00517 0.01491 0.00236
Cr1 0.02284 0.01235 -0.00405
Cr2 0.09018 0.25247 -0.30720
Ga1 0.07257 -0.07020 -0.09891
Ga2 -0.07259 0.01733 0.10027

strain xz -2%
b1 6×5×4 -0.65643584 127.15323716 126.49680132
b2 6×5×4 -0.07344784 106.04053367 105.96708583
b3 6×5×4 0.52971098 105.84552768 106.37523866
stress -0.1116 -0.0295 0.3295 0.1997 -1.2202 -0.1079
O1 0.46523 -0.08942 -0.66260
O2 -0.47704 0.09522 0.66499
O3 -0.11037 0.16978 -0.20204
F1 0.11193 0.05669 0.03582
F2 0.06871 -0.02813 0.03895
F3 -0.08094 0.04282 0.02882
F4 0.00302 0.05468 -0.08817
F5 -0.11954 0.04888 -0.04816
F6 0.14048 0.06061 0.10158
F7 -0.04608 -0.02891 0.02009
F8 -0.01641 -0.02489 -0.02807
F9 0.10340 -0.05416 -0.15815
F10 -0.05641 0.02085 0.05064
F11 -0.07530 -0.07424 -0.09346
F12 0.11051 -0.03320 -0.05776
F13 -0.08269 -0.00190 0.03863
F14 -0.04591 0.04623 0.03867
F15 0.06618 0.03870 0.05552
F16 0.10473 -0.03778 -0.04976
F17 0.02523 -0.05388 0.09710
F18 0.03413 -0.00083 -0.04450
Ca1 0.06092 0.04827 -0.08035
Ca2 -0.07740 -0.02647 0.03417
Ca3 0.00628 -0.01498 -0.00183
Cr1 -0.02282 -0.01245 0.00241
Cr2 -0.10061 -0.26077 0.30305
Ga1 -0.06271 0.06999 0.09312
Ga2 0.07347 -0.01075 -0.08877

strain xy +2%
b1 6×5×4 -0.65863917 127.15323716 126.49459799
b2 6×5×4 -0.07460320 106.04053367 105.96593046
b3 6×5×4 0.52858288 105.84552768 106.37411056
stress -0.0081 0.2810 -0.2273 -0.0439 0.1137 1.1831
O1 -0.06544 0.01650 0.09950
O2 0.07097 -0.01330 -0.10551
O3 -0.10504 0.17101 -0.15643
F1 -0.15539 -0.11786 -0.05634
F2 0.08477 -0.03575 0.02064
F3 0.09573 -0.10076 -0.01664
F4 0.05107 0.09117 -0.03722
F5 -0.07286 0.05725 -0.05602
F6 -0.13226 -0.06685 -0.06400
F7 -0.11300 -0.13101 0.04157
F8 0.04635 0.03919 0.01147
F9 -0.05357 0.00163 0.05593
F10 0.04532 -0.03739 -0.02888
F11 0.06271 0.15690 0.06467
F12 -0.04085 0.04465 0.05651
F13 -0.00482 -0.05258 -0.02766
F14 0.03227 0.00914 -0.03182
F15 -0.12325 -0.13217 -0.05070
F16 -0.04864 0.04076 0.06849
F17 0.02172 -0.06616 0.05344
F18 0.16851 0.19796 -0.01699
Ca1 -0.08121 -0.02549 -0.02398
Ca2 -0.03249 -0.04586 0.00779
Ca3 0.11179 0.01386 0.00823
Cr1 0.12440 -0.02364 -0.00047
Cr2 -0.09063 -0.18063 0.25631
Ga1 0.07476 0.13085 -0.10301
Ga2 0.12910 0.05857 0.03111

strain xy -2%
b1 6×5×4 -0.65821305 127.15323716 126.49502411
b2 6×5×4 -0.07542170 106.04053367 105.96511197
b3 6×5×4 0.53073317 105.84552768 106.37626085
stress -0.0780 -0.3686 0.1775 0.0465 -0.1137 -1.2003
O1 0.06329 -0.01760 -0.09590
O2 -0.06879 0.01423 0.10100
O3 0.10285 -0.16134 0.14734
F1 0.16965 0.13322 0.06332
F2 -0.08342 0.02946 -0.01854
F3 -0.08937 0.08727 0.00807
F4 -0.05755 -0.09994 0.04210
F5 0.06633 -0.05505 0.05327
F6 0.13414 0.06903 0.06728
F7 0.12065 0.14331 -0.04733
F8 -0.05183 -0.04264 -0.01553
F9 0.05278 0.00181 -0.05294
F10 -0.04087 0.03446 0.02603
F11 -0.07584 -0.16402 -0.06998
F12 0.03597 -0.04065 -0.05211
F13 0.01116 0.05156 0.02386
F14 -0.03043 -0.01027 0.03134
F15 0.13925 0.14635 0.05710
F16 0.04054 -0.03728 -0.06226
F17 -0.02205 0.06696 -0.05305
F18 -0.18694 -0.21929 0.02282
Ca1 0.08078 0.02580 0.02052
Ca2 0.02798 0.04007 -0.00680
Ca3 -0.10856 -0.01706 -0.00929
Cr1 -0.12240 0.02040 0.00145
Cr2 0.09943 0.20356 -0.25091
Ga1 -0.08134 -0.12383 0.10062
Ga2 -0.12541 -0.07851 -0.03151
```

A change of one cycle is a polarisation of one electron's charge times that vector over the volume. For the strain zz the phases change by -0.00191, -0.00197, -0.00275 over 2%. Multiplying by the unstrained vectors, dividing by 381.54 Å³ and by the strain, and taking 1 e/Å² as 16.022 C/m² gives -0.002, -0.016, -0.049 C/m² along x, y and z. Here and below a 3×6 matrix has the polarisation along x, y and z as rows and the strains xx, yy, zz, yz, xz and xy as columns. With the atoms held, and averaged over the symmetry, the piezoelectric tensor e in C/m² is:

```
-0.031   0.011  -0.002  -0.010  -0.018   0.000
 0.018   0.049  -0.016  -0.001  -0.022   0.010
-0.012  -0.007  -0.049  -0.026  -0.001  -0.019
```

Real atoms don't stay put. The strain's forces on them, Λ, shift them by Φ⁻¹Λ, where Φ is the force constants, and the Born charges turn those shifts into a polarisation. The shifts, in Å for a strain of 1, are the following for one atom of each site, along x, y and z:

| Site | xx | yy | zz | yz | xz | xy |
| --- | --- | --- | --- | --- | --- | --- |
| O1 | -3.34 2.48 1.75 | -1.10 0.20 -0.96 | 0.73 -0.55 -0.76 | 0.57 -1.38 1.15 | 2.56 -1.54 -0.03 | 1.96 -0.28 -1.21 |
| O2 | 0.86 -3.67 6.08 | 0.17 0.65 -0.11 | -0.81 -0.77 -0.86 | -0.99 -0.35 0.03 | 0.95 0.88 -2.21 | 0.37 1.75 -2.73 |
| O3 | 0.71 -2.50 -0.36 | 0.37 -2.37 -0.89 | -0.30 1.11 2.93 | 0.48 -1.06 -2.03 | -0.20 2.04 0.73 | -1.08 0.52 1.02 |
| F1 | -1.22 -0.35 0.33 | 1.60 -1.62 -0.77 | -0.02 0.27 -0.31 | -0.74 -0.71 0.62 | -0.45 -0.44 -0.01 | -0.23 -0.56 -0.28 |
| F2 | -1.43 1.52 1.38 | 0.32 1.34 0.67 | 0.29 0.46 0.59 | -0.18 0.95 0.56 | 0.34 -0.46 -0.35 | 1.01 -0.66 -0.05 |
| F3 | 0.25 -2.31 1.47 | 0.44 -0.02 -0.51 | -0.11 0.74 -0.28 | 0.14 -0.97 0.71 | -0.13 1.62 -0.73 | 0.04 0.03 0.66 |
| F4 | 1.83 0.17 -1.10 | 1.31 0.39 0.27 | 1.15 0.41 0.96 | -0.99 1.03 0.98 | 0.19 -0.50 0.62 | 0.94 0.26 -0.74 |
| F5 | 1.20 0.42 -0.14 | -0.90 -0.82 1.97 | -0.29 -0.41 1.66 | -0.44 1.17 -0.04 | 0.74 -0.89 0.64 | 0.11 0.25 -0.19 |
| F6 | -0.11 -0.61 -1.32 | -0.58 -2.22 0.73 | 0.20 -1.51 0.53 | 0.76 -0.21 -2.09 | -0.74 0.48 -0.01 | -0.79 0.04 0.56 |
| F7 | 0.79 0.53 -0.43 | -0.33 -0.80 0.77 | 0.87 -0.36 -0.44 | -0.07 0.81 -0.92 | 0.33 -0.18 0.01 | -0.38 -0.35 0.39 |
| F8 | 0.06 -0.13 -0.44 | -0.65 1.13 1.42 | -0.02 -0.01 -0.66 | 0.19 0.33 0.14 | -0.38 -0.06 0.25 | 0.16 -0.37 0.36 |
| F9 | 2.67 -0.54 0.10 | -1.01 -2.12 -0.93 | 0.34 -1.59 -0.21 | 0.83 0.57 -1.71 | -0.99 0.24 0.74 | -1.28 0.26 0.94 |
| F10 | -1.75 0.62 -0.33 | -0.50 -0.80 1.15 | -0.17 0.52 -1.08 | 0.14 1.00 -0.62 | 0.17 -0.42 -0.15 | 0.41 -0.97 0.12 |
| F11 | 2.33 -1.14 -1.02 | -0.14 2.56 -0.61 | -0.20 0.97 0.17 | 0.01 -0.27 0.55 | 0.13 -0.44 1.01 | -0.95 2.40 -0.37 |
| F12 | -0.56 0.40 -1.85 | 1.52 0.86 -0.23 | 0.15 -0.02 0.12 | -0.41 -1.34 0.77 | -0.79 -0.25 0.53 | 0.18 0.68 0.31 |
| F13 | -0.93 -0.09 -0.32 | -0.66 -1.09 -0.40 | -0.41 0.19 0.68 | -0.43 1.08 -0.17 | 0.19 -0.45 -0.17 | -0.83 -1.26 -0.36 |
| F14 | 0.57 1.26 -0.29 | -0.43 2.13 0.24 | -0.39 0.83 1.35 | -0.61 0.31 1.57 | 1.44 -0.50 -0.20 | 1.30 -0.10 -0.37 |
| F15 | -1.36 0.36 -1.14 | 0.10 -0.08 -1.89 | -0.12 -0.31 -1.19 | 0.08 -0.26 -0.62 | -0.94 -0.02 -0.72 | -0.79 -0.95 -0.60 |
| F16 | 0.04 0.46 -0.52 | 0.10 1.02 -0.44 | -0.10 -0.27 -1.84 | 0.30 -1.48 0.26 | -0.95 -0.22 0.42 | -0.53 0.08 -0.24 |
| F17 | -0.62 1.09 -0.77 | -1.18 1.41 0.78 | -1.29 -0.98 -2.07 | 1.44 -0.98 -0.86 | -0.42 0.01 -0.56 | 0.29 -0.31 0.36 |
| F18 | 0.60 0.12 0.60 | -0.08 -0.28 -1.26 | -0.06 -0.22 -1.40 | 0.30 -0.16 1.10 | -0.10 0.94 -0.14 | 0.16 0.62 0.75 |
| Ca1 | 0.59 -1.15 -1.14 | -0.53 0.71 1.63 | 0.22 0.90 1.23 | -0.38 1.53 0.01 | -0.07 -0.44 0.41 | -0.56 -0.08 0.60 |
| Ca2 | -2.09 1.51 2.01 | 1.54 -0.53 -0.59 | -0.15 0.82 0.97 | -0.52 1.03 1.25 | 0.19 -0.01 -0.12 | 0.10 -0.78 0.66 |
| Ca3 | 1.11 0.70 -0.89 | 0.26 0.79 -0.04 | 0.28 -0.33 0.02 | 0.62 -0.76 -0.31 | -0.41 0.36 0.10 | 0.50 0.15 0.22 |
| Cr1 | 0.33 1.18 -0.21 | -0.14 0.33 0.79 | 0.36 0.41 0.24 | -0.36 1.01 0.38 | 0.54 -0.62 0.03 | 0.61 -0.33 -0.27 |
| Cr2 | 1.09 -1.44 0.36 | -0.23 -1.46 -0.68 | -0.06 -0.29 0.48 | 0.59 -0.56 -0.62 | -0.48 1.41 -0.20 | -0.60 0.24 0.97 |
| Ga1 | -0.44 0.34 -0.79 | 0.97 0.13 -0.47 | -0.15 0.48 0.09 | -0.60 -0.43 0.65 | -0.10 -0.42 0.33 | 0.05 0.46 -0.49 |
| Ga2 | -1.17 0.79 -1.00 | -0.24 0.55 0.37 | 0.06 -0.48 -0.92 | 0.27 0.09 -0.74 | -0.63 -0.11 -0.24 | -0.18 -0.73 -0.01 |

They add this to e, in C/m²:

```
-0.135   0.134   0.024  -0.026  -0.006   0.049
 0.136  -0.060   0.130   0.136   0.085  -0.083
 0.096   0.062   0.265   0.075  -0.038   0.094
```

So the whole tensor is:

```
-0.166   0.144   0.022  -0.037  -0.025   0.049
 0.154  -0.011   0.114   0.136   0.063  -0.073
 0.085   0.055   0.216   0.049  -0.039   0.075
```

Its largest entry has a size of 0.22 ± 0.01 C/m². Worked out again, it changes by 0.002 with every frequency raised by 0.17%, as the tests moved the first frozen mode, with its noise added in quadrature.

The same shifts lower the elastic constants by ΛᵀΦ⁻¹Λ/V, from a mean of 175.9 GPa for C₁₁, C₂₂ and C₃₃ with the atoms held to 65.8. At zero field, in GPa, they are:

```
 79.3   24.4   28.2   -3.8    9.4    0.3
 24.4   56.6   30.3  -11.2   -4.7    0.3
 28.2   30.3   61.5   -9.7   -3.6   -2.5
 -3.8  -11.2   -9.7   13.3    1.7    1.4
  9.4   -4.7   -3.6    1.7   20.4   -2.1
  0.3    0.3   -2.5    1.4   -2.1   13.2
```

The response to a stress is d = e C⁻¹, in pC/N:

```
-3.68   3.95   0.24  -1.03   1.97   4.17
 1.24   0.51   3.00  13.68   1.34  -6.26
-0.15  -0.51   5.01   6.40  -1.01   5.78
```

Over all directions, the largest longitudinal coefficient, the charge on two faces for a force across them, is 10.2 ± 0.4 pC/N, along (0.07, 0.63, 0.78). Worked out again, it changes by 0.33 with every frequency raised by 0.17%, as the tests moved the first frozen mode, with its noise added in quadrature. The strained cells' mesh, cutoff and step weren't tested, and aren't in these error bars. In Kelvin's form, which doubles the shear constants, the lowest eigenvalue of the elastic constants is 18.4 GPa.

The log of the vibrations tells of the spins and the U.

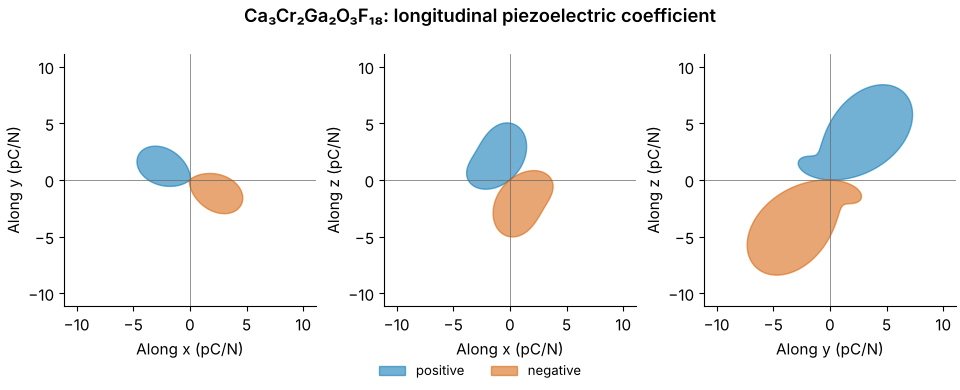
The longitudinal piezoelectric coefficient of ordering F1-1 (P1) in the three Cartesian planes. The distance from the centre is its size along that direction, and the colour its sign. A plane that looks empty has almost none.

## Polarisation

The point group 1 is polar. A polarisation has a meaning only against a non-polar reference, and the nearest centrosymmetric arrangement that was found in this cell needs an atom to move by 2.13 Å, so none is given.

## Second harmonics

The second-harmonic coefficients weren't calculated in these runs, since third-order perturbation theory was used only without spin.

These values belong to single orderings and aren't averaged. A disordered crystal that holds each ordering and its inverse equally has no net piezoelectricity, polarisation or second harmonic.

The error bars are numerical, and rounded up. They leave out the functional's own error, which is usually the larger, and all effects of temperature.

```
Our DFT code, r²SCAN+rVV10+U with spin, the stress and forces of a strained cell: 28 atoms (P1 at rest), 6×5×4 k-points, 500 eV, 22 s (median of 12 runs) on one NVIDIA GB200 GPU
```

## Limits

All values are at 0 K, for a single domain.
